# Native point defects: TbNd2Zr3, polymorph F1

TbNd2Zr3 is treated as an alloy, with no charges.

## The set-up

The host is state F1-1, which belongs to polymorph F1. Its space group is Pbcm, with 24 atoms in its smallest cell.

Each defect is put in a supercell of 96 atoms, whose edges are 11.01, 11.76 and 24.14 Å and whose angles are 90.0°, 90.0° and 117.9°. A defect lies 11.01 Å from its nearest image. The supercell's vectors are the rows (0, −2, 0), (2, 1, 0) and (0, 0, 1) in the small cell's. The cell is held at the perfect crystal's size and shape, as suits a dilute defect, and all the atoms move, with no symmetry imposed.

The energies are from VASP in r²SCAN+rVV10, with plane waves to 330 eV and lighter PAW datasets than the crystal's own relaxation had, as is usual for supercells. The supercell's k-mesh is 2×2×1, with a Gaussian smearing of 0.1 eV. The atoms are relaxed on it. A mesh with one more point along each axis then gives the energies that are used, and the difference measures their error. VASP's output for the small cell, with these settings, ended as follows.

```
       N       E                     dE             d eps       ncg     rms          rms(c)
...
DAV:  25    -0.627227826180E+03    0.28766E-02   -0.20329E-03 15495   0.786E-02    0.563E-01
DAV:  26    -0.627226604731E+03    0.12214E-02   -0.99699E-04 14700   0.753E-02    0.469E-01
DAV:  27    -0.627223551389E+03    0.30533E-02   -0.32353E-03 15090   0.120E-01    0.270E-01
DAV:  28    -0.627222777997E+03    0.77339E-03   -0.16952E-03 14745   0.788E-02    0.158E-01
DAV:  29    -0.627222549218E+03    0.22878E-03   -0.40442E-04 14700   0.337E-02    0.124E-01
DAV:  30    -0.627222248217E+03    0.30100E-03   -0.69708E-04 14220   0.613E-02    0.467E-02
DAV:  31    -0.627222234769E+03    0.13448E-04   -0.17677E-04 14385   0.245E-02    0.277E-02
DAV:  32    -0.627222231985E+03    0.27844E-05   -0.24670E-05  9810   0.115E-02
   1 F= -.62722223E+03 E0= -.62716214E+03  d E =-.120190E+00

  free  energy   TOTEN  =      -627.22223198 eV
  energy  without entropy=     -627.10204199  energy(sigma->0) =     -627.16213699
```

The perfect supercell's runs took 243 min of wall time on 16 CPU cores. VASP's last iterations for it, and its energy in eV, were these.

```
       N       E                     dE             d eps       ncg     rms          rms(c)
...
DAV:  15    -0.250875014277E+04    0.17836E-01   -0.25576E-02  6024   0.216E-01    0.642E-01
DAV:  16    -0.250873607623E+04    0.14067E-01   -0.20196E-02  5800   0.151E-01    0.325E-01
DAV:  17    -0.250873424756E+04    0.18287E-02   -0.12658E-02  5496   0.102E-01    0.138E-01
DAV:  18    -0.250873526514E+04   -0.10176E-02   -0.30400E-03  4488   0.601E-02    0.137E-01
DAV:  19    -0.250873429806E+04    0.96708E-03   -0.22614E-03  4072   0.538E-02    0.632E-02
DAV:  20    -0.250873447682E+04   -0.17876E-03   -0.12053E-03  4264   0.372E-02
   1 F= -.25087345E+04 E0= -.25084764E+04  d E =-.516119E+00

  free  energy   TOTEN  =     -2508.73447682 eV
  energy  without entropy=    -2508.21835770  energy(sigma->0) =    -2508.47641726
```

With the second sampling of k, which measures the error of the first, it gave this.

```
   1 F= -.25088722E+04 E0= -.25086134E+04  d E =-.517473E+00
```

With these settings the largest force in the small cell was 0.096 eV/Å, so its atoms were relaxed again, which left 0.093 eV/Å on a 7×6×2 mesh. All the work on the small cell took 17 min of wall time on 60 CPU cores. The perfect supercell's energy is −2508.4764 eV, or −26.1300 eV per atom, against −627.1621/24 = −26.1318 from the small cell on that mesh. On the denser mesh the supercell's is −2508.6134 eV, which is the one that the defects are compared with. The 4f electrons of Nd and Tb are held in the core. The runs have no spin.

A defect's formation energy is

E_f = E_defect − E_perfect − Σ n_i μ_i,

where n_i atoms of element i are added from a reservoir at the chemical potential μ_i. With no gap to speak of in these runs, the electrons screen any charge, so only neutral cells are needed.

## The chemical potentials

The potentials must add up to the crystal's energy, and mustn't be so high that another phase would grow instead. From the competing phases that the structure search had relaxed in its learned potential, those that bound this region were picked, with the pure elements, and calculated with the supercells' settings. Each takes the form that that potential puts lowest at 0 K, or a nearly equal one, so molecular elements are solids or lone molecules with no thermal energy. A phase whose cell had already been relaxed in DFT, for the crystal's stability, keeps that cell, and only its atoms move.

VASP's last line for each phase is this, with the cell that it's for.

```
Nd4             1 F= -.11680427E+03 E0= -.11679554E+03  d E =-.174616E-01
Tb2             1 F= -.61954503E+02 E0= -.61949082E+02  d E =-.108416E-01
Zr2             1 F= -.45072217E+02 E0= -.45066985E+02  d E =-.104633E-01
```

A phase's energy is its E0 over its atoms, and its formation energy is that less the pure elements' in the same proportions. For the crystal that is −26.1318 − (0.5000 × (−22.5335) + 0.3333 × (−29.1989) + 0.1667 × (−30.9745)) = 0.030 eV per atom.

| Phase | Space group | Energy (eV/atom) | Formation energy (eV/atom) | In the learned potential | Source | Wall time |
|---|---|---|---|---|---|---|
| Nd | P6_3/mmc | −29.1989 | 0.000 | 0.000 | DFT | 47 s on 16 CPU cores, with the cell held |
| Tb | P6_3/mmc | −30.9745 | 0.000 | 0.000 | DFT | 3 min on 16 CPU cores, with the cell held |
| Zr | P6_3/mmc | −22.5335 | 0.000 | 0.000 | DFT | 2 min on 16 CPU cores, with the cell's relaxation |
| TbNd₂Zr₃ | Pbcm | −26.1318 | 0.030 |  | DFT |  |

With these settings the crystal lies 30 meV per atom above a mixture of Nd, Tb and Zr, so no chemical potentials make it stable. A choice has to be made, and the one made here is to raise every other phase by those 30 meV per atom. The crystal then just touches that mixture, and the potentials can move only as far as the mixture's own can. This describes a metastable crystal that is kept from splitting, and a potential can exceed its pure element's by that much.

Writing Δμ for a potential less the pure element's, the crystal requires 0.5000 Δμ(Zr) + 0.3333 Δμ(Nd) + 0.1667 Δμ(Tb) = 0.030 eV. The region's corners are these, in eV.

| Δμ(Zr) | Δμ(Nd) | Δμ(Tb) | Phases that it touches |
|---|---|---|---|
| 0.03 | 0.03 | 0.03 | Nd, Tb, Zr |

So the neighbouring phases leave the potentials no room, and there is only one condition, fixed by those rival phases.

## Choosing each defect's site

The small cell has 6 distinct sites. Its vectors are (0.000, 0.000, −5.195), (0.000, −5.503, 0.000) and (−24.144, 0.000, 0.000) Å.

| Site | Fractional coordinates | In the small cell | Nearest atom (Å) |
|---|---|---|---|
| Zr1 | 0.250 0.578 0.533 | 4 |  |
| Zr2 | 0.250 0.076 0.336 | 4 |  |
| Zr3 | 0.250 0.081 0.601 | 4 |  |
| Nd1 | 0.750 0.002 0.052 | 4 |  |
| Nd2 | 0.750 0.498 0.153 | 4 |  |
| Tb1 | 0.750 0.974 0.256 | 4 |  |

No interstitial was tried. Every vacancy and antisite was first relaxed, shaken and neutral, in the potential PET-OMat, with the far atoms held, and the lowest site of each kind went on to DFT. The table gives the energy that it returned for each, in eV, with a star where the relaxation hadn't ended. The perfect supercell's was −629.118.

| Defect | Sites | Chosen |
|---|---|---|
| Zr vacancy | Zr1 −618.294; Zr2 −619.090; Zr3 −618.362 | Zr2 |
| Zr-on-Nd antisite | Nd1 −632.316; Nd2 −632.298 | Nd1 |
| Zr-on-Tb antisite | Tb1 −632.818 | Tb1 |
| Nd vacancy | Nd1 −622.871; Nd2 −623.006 | Nd2 |
| Nd-on-Zr antisite | Zr1 −624.635; Zr2 −624.923; Zr3 −624.657 | Zr2 |
| Nd-on-Tb antisite | Tb1 −629.205 | Tb1 |
| Tb vacancy | Tb1 −622.840 | Tb1 |
| Tb-on-Zr antisite | Zr1 −624.840; Zr2 −624.958; Zr3 −624.828 | Zr2 |
| Tb-on-Nd antisite | Nd1 −628.953; Nd2 −628.947 | Nd1 |

Together these 18 relaxations took 36 s of wall time on 60 CPU cores.

## The defects, one by one

Each energy's error bar adds these in quadrature, in this order: its change with the second sampling of k, and the energy that the optimiser still expected to gain, or that of the last three steps where a large force was left. The sum goes up to the next 0.01 eV, unless it's within 0.003 eV of the one below, and is never under 0.01 eV. In VASP's lines F is the free energy and E0 the energy without smearing, which is the one used, and the count of steps starts again whenever the program did.

### The Zr vacancy, on site Zr2

#### Charge 0

VASP printed this energy after each step of the relaxation, in eV, and then these last iterations.

```
   1 F= -.24841628E+04 E0= -.24839007E+04  d E =-.524072E+00
   1 F= -.24842552E+04 E0= -.24839864E+04  d E =-.248426E+04
   2 F= -.24842925E+04 E0= -.24840269E+04  d E =-.248429E+04
   3 F= -.24843018E+04 E0= -.24840377E+04  d E =-.248430E+04
   4 F= -.24843060E+04 E0= -.24840424E+04  d E =-.248431E+04
   5 F= -.24843097E+04 E0= -.24840475E+04  d E =-.248431E+04
   6 F= -.24843116E+04 E0= -.24840499E+04  d E =-.248431E+04
   7 F= -.24843130E+04 E0= -.24840524E+04  d E =-.248431E+04
   1 F= -.24843140E+04 E0= -.24840535E+04  d E =-.520992E+00

       N       E                     dE             d eps       ncg     rms          rms(c)
...
DAV:   7    -0.248431847473E+04   -0.39308E-01   -0.37059E-01  6184   0.649E-01    0.909E-01
DAV:   8    -0.248431231021E+04    0.61645E-02   -0.10847E-01  5960   0.493E-01    0.469E-01
DAV:   9    -0.248431383698E+04   -0.15268E-02   -0.25724E-02  6480   0.232E-01    0.355E-01
DAV:  10    -0.248431446506E+04   -0.62809E-03   -0.68499E-03  7384   0.128E-01    0.299E-01
DAV:  11    -0.248431406184E+04    0.40322E-03   -0.27367E-03  4696   0.776E-02    0.186E-01
DAV:  12    -0.248431403339E+04    0.28451E-04   -0.93921E-04  3776   0.507E-02
   1 F= -.24843140E+04 E0= -.24840535E+04  d E =-.520992E+00

  free  energy   TOTEN  =     -2484.31403339 eV
  energy  without entropy=    -2483.79304143  energy(sigma->0) =    -2484.05353741
```

It started from PET-OMat's structure, slightly shaken. In 9 steps F fell by 0.15 eV, E0 ended at −2484.0535 eV, and the largest force ended at 0.022 eV/Å. The relaxation and the second sampling of k took 175 min of wall time on 16 CPU cores.

Its atoms are Zr 1 to 47, Nd 48 to 79 and Tb 80 to 95. These are the relaxed atoms nearest to the defect, and any others that moved far.

| Atom | From the defect (Å) | Offset x, y, z (Å) | Moved (Å) |
|---|---|---|---|
| Tb92 | 2.96 | 1.81 0.55 2.28 | 0.34 |
| Tb80 | 2.96 | 1.81 0.54 −2.28 | 0.34 |
| Zr23 | 2.98 | −1.44 −2.61 0.00 | 0.19 |
| Zr41 | 3.09 | −1.52 0.87 2.54 | 0.05 |
| Zr6 | 3.09 | −1.52 0.87 −2.55 | 0.05 |
| Zr12 | 3.10 | −1.41 2.76 0.00 | 0.12 |
| Tb86 | 3.14 | 1.95 −2.46 0.00 | 0.04 |
| Zr19 | 3.16 | −3.16 0.00 0.00 | 0.02 |
| Zr32 | 3.34 | −0.02 −1.95 2.71 | 0.13 |
| Zr20 | 3.34 | −0.02 −1.95 −2.71 | 0.13 |
| Tb82 | 3.68 | 1.91 3.14 0.00 | 0.13 |
| Zr9 | 4.47 | −0.02 3.65 −2.59 | 0.04 |
| Zr44 | 4.48 | −0.02 3.65 2.59 | 0.04 |
| Zr25 | 4.50 | −3.12 −1.90 2.62 | 0.03 |

E_defect − E_perfect = −2484.0535 − (−2508.4764) = 24.423 eV.

With the second sampling of k the same atoms gave this.

```
   1 F= -.24844302E+04 E0= -.24841720E+04  d E =-.516485E+00
```

There the difference is −2484.1719 − (−2508.6134) = 24.441 eV, which is the one used, as that mesh is denser. The error bar is √(0.019² + 0.001²), which is rounded to 0.02 eV.

Against the pure elements, E_f = 24.441 + (−22.533) = 1.91 ± 0.02 eV. It becomes 1.91 + (0.03) = 1.94 eV when fixed by the rival phases.

### The Zr-on-Nd antisite, on site Nd1

#### Charge 0

VASP printed this energy after each step of the relaxation, in eV, and then these last iterations.

```
   1 F= -.25013728E+04 E0= -.25011088E+04  d E =-.527885E+00
   1 F= -.25014155E+04 E0= -.25011544E+04  d E =-.250142E+04
   2 F= -.25014274E+04 E0= -.25011709E+04  d E =-.250143E+04
   3 F= -.25014303E+04 E0= -.25011738E+04  d E =-.250143E+04
   1 F= -.25014309E+04 E0= -.25011742E+04  d E =-.513279E+00

       N       E                     dE             d eps       ncg     rms          rms(c)
...
DAV:   5    -0.250152978581E+04   -0.14976E+00   -0.73954E-01  6168   0.112E+00    0.267E+00
DAV:   6    -0.250142087123E+04    0.10891E+00   -0.37303E-01  6320   0.996E-01    0.663E-01
DAV:   7    -0.250142978818E+04   -0.89170E-02   -0.69501E-02  5928   0.328E-01    0.297E-01
DAV:   8    -0.250143055377E+04   -0.76559E-03   -0.12263E-02  6416   0.137E-01    0.199E-01
DAV:   9    -0.250143083632E+04   -0.28254E-03   -0.31727E-03  5120   0.847E-02    0.105E-01
DAV:  10    -0.250143086318E+04   -0.26862E-04   -0.18786E-03  4280   0.807E-02
   1 F= -.25014309E+04 E0= -.25011742E+04  d E =-.513279E+00

  free  energy   TOTEN  =     -2501.43086318 eV
  energy  without entropy=    -2500.91758389  energy(sigma->0) =    -2501.17422354
```

It started from PET-OMat's structure, slightly shaken. In 5 steps F fell by 0.06 eV, E0 ended at −2501.1742 eV, and the largest force ended at 0.022 eV/Å. The relaxation and the second sampling of k took 96 min of wall time on 16 CPU cores.

Its atoms are Zr 1 to 49, Nd 50 to 80 and Tb 81 to 96. These are the relaxed atoms nearest to the defect, and any others that moved far.

| Atom | From the defect (Å) | Offset x, y, z (Å) | Moved (Å) |
|---|---|---|---|
| Zr25 (the defect's) | 0.00 | 0.00 0.00 0.00 | 0.02 |
| Nd78 | 3.45 | −2.34 0.04 −2.54 | 0.12 |
| Nd62 | 3.45 | −2.34 0.04 2.54 | 0.12 |
| Nd56 | 3.50 | 2.41 0.07 2.53 | 0.14 |
| Nd71 | 3.50 | 2.41 0.07 −2.53 | 0.14 |
| Nd58 | 3.50 | −2.37 −2.58 0.00 | 0.12 |
| Nd59 | 3.60 | 2.47 −2.61 0.00 | 0.14 |
| Nd51 | 3.61 | −2.36 2.73 0.00 | 0.13 |
| Nd61 | 3.62 | 0.02 −2.59 2.53 | 0.11 |
| Nd77 | 3.63 | 0.02 −2.59 −2.53 | 0.10 |
| Nd52 | 3.63 | 2.46 2.66 0.00 | 0.13 |
| Nd69 | 3.75 | 0.02 2.75 −2.55 | 0.09 |
| Nd54 | 3.75 | 0.02 2.75 2.55 | 0.09 |
| Tb81 | 4.94 | −4.94 0.21 0.00 | 0.01 |

E_defect − E_perfect = −2501.1742 − (−2508.4764) = 7.302 eV.

With the second sampling of k the same atoms gave this.

```
   1 F= -.25015634E+04 E0= -.25013056E+04  d E =-.515519E+00
```

There the difference is −2501.3056 − (−2508.6134) = 7.308 eV, which is the one used, as that mesh is denser. The error bar is √(0.006² + 0.001²), which is rounded to 0.01 eV.

Against the pure elements, E_f = 7.308 − (−22.533) + (−29.199) = 0.64 ± 0.01 eV. It becomes 0.64 − (0.03) + (0.03) = 0.64 eV when fixed by the rival phases.

### The Zr-on-Tb antisite, on site Tb1

#### Charge 0

VASP printed this energy after each step of the relaxation, in eV, and then these last iterations.

```
   1 F= -.24999383E+04 E0= -.24996817E+04  d E =-.513270E+00
   1 F= -.24999674E+04 E0= -.24997105E+04  d E =-.249997E+04
   2 F= -.24999798E+04 E0= -.24997253E+04  d E =-.249998E+04
   3 F= -.24999824E+04 E0= -.24997301E+04  d E =-.249998E+04
   1 F= -.24999834E+04 E0= -.24997306E+04  d E =-.505598E+00

       N       E                     dE             d eps       ncg     rms          rms(c)
...
DAV:   7    -0.249998107974E+04   -0.41875E-01   -0.30599E-01  6224   0.516E-01    0.840E-01
DAV:   8    -0.249998368656E+04   -0.26068E-02   -0.59710E-02  7608   0.292E-01    0.547E-01
DAV:   9    -0.249998495919E+04   -0.12726E-02   -0.15850E-02  6000   0.209E-01    0.479E-01
DAV:  10    -0.249998326151E+04    0.16977E-02   -0.73733E-03  6592   0.139E-01    0.233E-01
DAV:  11    -0.249998331797E+04   -0.56459E-04   -0.27472E-03  5008   0.633E-02    0.145E-01
DAV:  12    -0.249998335608E+04   -0.38118E-04   -0.57072E-04  3400   0.384E-02
   1 F= -.24999834E+04 E0= -.24997306E+04  d E =-.505598E+00

  free  energy   TOTEN  =     -2499.98335608 eV
  energy  without entropy=    -2499.47775833  energy(sigma->0) =    -2499.73055721
```

It started from PET-OMat's structure, slightly shaken. In 5 steps F fell by 0.05 eV, E0 ended at −2499.7306 eV, and the largest force ended at 0.016 eV/Å. The relaxation and the second sampling of k took 100 min of wall time on 16 CPU cores.

Its atoms are Zr 1 to 49, Nd 50 to 81 and Tb 82 to 96. These are the relaxed atoms nearest to the defect, and any others that moved far.

| Atom | From the defect (Å) | Offset x, y, z (Å) | Moved (Å) |
|---|---|---|---|
| Zr25 (the defect's) | 0.00 | 0.00 0.00 0.00 | 0.17 |
| Zr9 | 3.04 | −1.68 −2.53 0.00 | 0.10 |
| Zr3 | 3.15 | −1.70 −0.67 2.57 | 0.07 |
| Zr28 | 3.15 | −1.70 −0.67 −2.57 | 0.07 |
| Zr18 | 3.27 | −3.26 0.20 0.00 | 0.03 |
| Zr21 | 3.40 | −1.75 2.92 0.00 | 0.03 |
| Tb87 | 3.44 | 0.15 2.29 2.56 | 0.06 |
| Tb95 | 3.44 | 0.15 2.30 −2.56 | 0.06 |
| Nd59 | 3.55 | 2.57 2.44 0.00 | 0.12 |
| Nd55 | 3.57 | 2.53 −0.28 2.50 | 0.15 |
| Nd71 | 3.57 | 2.53 −0.28 −2.50 | 0.15 |
| Nd51 | 3.82 | 2.53 −2.86 0.00 | 0.16 |
| Tb84 | 4.12 | 0.16 −3.20 2.59 | 0.04 |
| Tb91 | 4.12 | 0.16 −3.20 −2.59 | 0.04 |

E_defect − E_perfect = −2499.7306 − (−2508.4764) = 8.746 eV.

With the second sampling of k the same atoms gave this.

```
   1 F= -.25001166E+04 E0= -.24998654E+04  d E =-.502512E+00
```

There the difference is −2499.8654 − (−2508.6134) = 8.748 eV, which is the one used, as that mesh is denser. The error bar is √(0.002² + 0.001²), which is rounded to 0.01 eV.

Against the pure elements, E_f = 8.748 − (−22.533) + (−30.975) = 0.31 ± 0.01 eV. It becomes 0.31 − (0.03) + (0.03) = 0.31 eV when fixed by the rival phases.

### The Nd vacancy, on site Nd2

#### Charge 0

VASP printed this energy after each step of the relaxation, in eV, and then these last iterations.

```
   1 F= -.24777034E+04 E0= -.24774349E+04  d E =-.537001E+00
   1 F= -.24777834E+04 E0= -.24775132E+04  d E =-.247778E+04
   2 F= -.24778347E+04 E0= -.24775641E+04  d E =-.247783E+04
   3 F= -.24778614E+04 E0= -.24775941E+04  d E =-.247786E+04
   4 F= -.24778787E+04 E0= -.24776122E+04  d E =-.247788E+04
   5 F= -.24778838E+04 E0= -.24776182E+04  d E =-.247788E+04
   6 F= -.24778862E+04 E0= -.24776204E+04  d E =-.247789E+04
   1 F= -.24778880E+04 E0= -.24776218E+04  d E =-.532501E+00

       N       E                     dE             d eps       ncg     rms          rms(c)
...
DAV:  13    -0.247788892067E+04   -0.25510E-02   -0.20515E-02  5992   0.159E-01    0.406E-01
DAV:  14    -0.247789126185E+04   -0.23412E-02   -0.72958E-03  5440   0.843E-02    0.467E-01
DAV:  15    -0.247789237774E+04   -0.11159E-02   -0.30831E-03  4528   0.679E-02    0.458E-01
DAV:  16    -0.247788903383E+04    0.33439E-02   -0.28070E-03  4440   0.101E-01    0.241E-01
DAV:  17    -0.247788804034E+04    0.99350E-03   -0.19993E-03  4272   0.595E-02    0.168E-01
DAV:  18    -0.247788801483E+04    0.25506E-04   -0.48260E-04  3528   0.236E-02
   1 F= -.24778880E+04 E0= -.24776218E+04  d E =-.532501E+00

  free  energy   TOTEN  =     -2477.88801483 eV
  energy  without entropy=    -2477.35551353  energy(sigma->0) =    -2477.62176418
```

It started from PET-OMat's structure, slightly shaken. In 8 steps F fell by 0.18 eV, E0 ended at −2477.6218 eV, and the largest force ended at 0.017 eV/Å. The relaxation and the second sampling of k took 113 min of wall time on 16 CPU cores.

Its atoms are Zr 1 to 48, Nd 49 to 79 and Tb 80 to 95. These are the relaxed atoms nearest to the defect, and any others that moved far.

| Atom | From the defect (Å) | Offset x, y, z (Å) | Moved (Å) |
|---|---|---|---|
| Nd60 | 3.17 | 2.14 −0.06 2.34 | 0.40 |
| Nd76 | 3.17 | 2.14 −0.06 −2.34 | 0.41 |
| Tb94 | 3.45 | −2.34 −0.10 −2.53 | 0.19 |
| Tb86 | 3.45 | −2.34 −0.10 2.53 | 0.19 |
| Tb84 | 3.49 | −2.42 −2.51 0.00 | 0.13 |
| Tb80 | 3.60 | −2.39 2.69 0.00 | 0.22 |
| Nd57 | 3.70 | 2.39 2.82 0.00 | 0.14 |
| Nd49 | 3.79 | 2.43 −2.92 0.00 | 0.10 |
| Nd61 | 3.98 | 0.01 2.92 2.70 | 0.26 |
| Nd77 | 3.98 | 0.01 2.92 −2.71 | 0.26 |
| Nd69 | 4.05 | −0.11 −3.05 −2.67 | 0.27 |
| Nd54 | 4.05 | −0.11 −3.05 2.67 | 0.27 |
| Zr21 | 4.47 | −4.45 0.39 0.00 | 0.05 |
| Nd58 | 4.94 | 4.94 −0.04 0.00 | 0.05 |

E_defect − E_perfect = −2477.6218 − (−2508.4764) = 30.855 eV.

With the second sampling of k the same atoms gave this.

```
   1 F= -.24780250E+04 E0= -.24777767E+04  d E =-.496513E+00
```

There the difference is −2477.7767 − (−2508.6134) = 30.837 eV, which is the one used, as that mesh is denser. The error bar is √(0.018² + 0.001²), which is rounded to 0.02 eV.

Against the pure elements, E_f = 30.837 + (−29.199) = 1.64 ± 0.02 eV. It becomes 1.64 + (0.03) = 1.67 eV when fixed by the rival phases.

### The Nd-on-Zr antisite, on site Zr2

#### Charge 0

VASP printed this energy after each step of the relaxation, in eV, and then these last iterations.

```
   1 F= -.25149225E+04 E0= -.25146638E+04  d E =-.517382E+00
   1 F= -.25149697E+04 E0= -.25147067E+04  d E =-.251497E+04
   2 F= -.25149950E+04 E0= -.25147369E+04  d E =-.251500E+04
   3 F= -.25150016E+04 E0= -.25147476E+04  d E =-.251500E+04
   4 F= -.25150050E+04 E0= -.25147510E+04  d E =-.251500E+04
   5 F= -.25150069E+04 E0= -.25147524E+04  d E =-.251501E+04
   1 F= -.25150077E+04 E0= -.25147532E+04  d E =-.508944E+00

       N       E                     dE             d eps       ncg     rms          rms(c)
...
DAV:   8    -0.251500242014E+04    0.51910E-02   -0.27388E-01  6680   0.674E-01    0.644E-01
DAV:   9    -0.251500774362E+04   -0.53235E-02   -0.82179E-02  6176   0.325E-01    0.406E-01
DAV:  10    -0.251500771946E+04    0.24162E-04   -0.28599E-02  7816   0.254E-01    0.347E-01
DAV:  11    -0.251500754725E+04    0.17221E-03   -0.81563E-03  6320   0.121E-01    0.212E-01
DAV:  12    -0.251500768587E+04   -0.13862E-03   -0.25408E-03  4768   0.741E-02    0.142E-01
DAV:  13    -0.251500768975E+04   -0.38763E-05   -0.64176E-04  3488   0.376E-02
   1 F= -.25150077E+04 E0= -.25147532E+04  d E =-.508944E+00

  free  energy   TOTEN  =     -2515.00768975 eV
  energy  without entropy=    -2514.49874601  energy(sigma->0) =    -2514.75321788
```

It started from PET-OMat's structure, slightly shaken. In 7 steps F fell by 0.09 eV, E0 ended at −2514.7532 eV, and the largest force ended at 0.017 eV/Å. The relaxation and the second sampling of k took 132 min of wall time on 16 CPU cores.

Its atoms are Zr 1 to 47, Nd 48 to 80 and Tb 81 to 96. These are the relaxed atoms nearest to the defect, and any others that moved far.

| Atom | From the defect (Å) | Offset x, y, z (Å) | Moved (Å) |
|---|---|---|---|
| Nd56 (the defect's) | 0.00 | 0.00 0.00 0.00 | 0.28 |
| Tb87 | 3.25 | 1.69 −2.77 0.00 | 0.23 |
| Zr12 | 3.28 | −1.87 2.69 0.00 | 0.09 |
| Zr41 | 3.29 | −1.83 0.82 2.60 | 0.04 |
| Zr6 | 3.29 | −1.83 0.82 −2.61 | 0.04 |
| Tb93 | 3.30 | 1.71 0.58 2.75 | 0.18 |
| Tb81 | 3.30 | 1.71 0.58 −2.76 | 0.18 |
| Zr32 | 3.30 | −0.24 −2.01 2.61 | 0.06 |
| Zr20 | 3.31 | −0.24 −2.01 −2.61 | 0.07 |
| Zr23 | 3.37 | −1.81 −2.84 0.00 | 0.02 |
| Zr19 | 3.44 | −3.44 −0.07 0.00 | 0.03 |
| Tb83 | 3.58 | 1.72 3.14 0.00 | 0.20 |
| Nd62 | 4.16 | 4.15 0.33 0.00 | 0.01 |
| Zr44 | 4.39 | −0.31 3.53 2.59 | 0.04 |

E_defect − E_perfect = −2514.7532 − (−2508.4764) = −6.277 eV.

With the second sampling of k the same atoms gave this.

```
   1 F= -.25151359E+04 E0= -.25148718E+04  d E =-.528165E+00
```

There the difference is −2514.8718 − (−2508.6134) = −6.258 eV, which is the one used, as that mesh is denser. The error bar is √(0.018² + 0.001²), which is rounded to 0.02 eV.

Against the pure elements, E_f = −6.258 + (−22.533) − (−29.199) = 0.41 ± 0.02 eV. It becomes 0.41 + (0.03) − (0.03) = 0.41 eV when fixed by the rival phases.

### The Nd-on-Tb antisite, on site Tb1

#### Charge 0

VASP printed this energy after each step of the relaxation, in eV, and then these last iterations.

```
   1 F= -.25068524E+04 E0= -.25065948E+04  d E =-.515214E+00
   1 F= -.25068744E+04 E0= -.25066139E+04  d E =-.250687E+04
   2 F= -.25068816E+04 E0= -.25066244E+04  d E =-.250688E+04
   3 F= -.25068828E+04 E0= -.25066267E+04  d E =-.250688E+04
   1 F= -.25068833E+04 E0= -.25066265E+04  d E =-.513572E+00

       N       E                     dE             d eps       ncg     rms          rms(c)
...
DAV:   7    -0.250686908268E+04   -0.18601E-01   -0.72714E-01  6656   0.864E-01    0.138E+00
DAV:   8    -0.250687758878E+04   -0.85061E-02   -0.22661E-01  6480   0.532E-01    0.754E-01
DAV:   9    -0.250688521780E+04   -0.76290E-02   -0.60506E-02  6176   0.253E-01    0.607E-01
DAV:  10    -0.250688231353E+04    0.29043E-02   -0.28212E-02  7616   0.210E-01    0.129E-01
DAV:  11    -0.250688320035E+04   -0.88682E-03   -0.66784E-03  5200   0.105E-01    0.145E-01
DAV:  12    -0.250688331711E+04   -0.11675E-03   -0.13393E-03  4152   0.406E-02
   1 F= -.25068833E+04 E0= -.25066265E+04  d E =-.513572E+00

  free  energy   TOTEN  =     -2506.88331711 eV
  energy  without entropy=    -2506.36974538  energy(sigma->0) =    -2506.62653125
```

It started from PET-OMat's structure, slightly shaken. In 5 steps F fell by 0.03 eV, E0 ended at −2506.6265 eV, and the largest force ended at 0.020 eV/Å. The relaxation and the second sampling of k took 138 min of wall time on 16 CPU cores.

Its atoms are Zr 1 to 48, Nd 49 to 81 and Tb 82 to 96. These are the relaxed atoms nearest to the defect, and any others that moved far.

| Atom | From the defect (Å) | Offset x, y, z (Å) | Moved (Å) |
|---|---|---|---|
| Nd65 (the defect's) | 0.00 | 0.00 0.00 0.00 | 0.06 |
| Zr9 | 3.19 | −1.96 −2.52 0.00 | 0.01 |
| Zr27 | 3.32 | −1.96 −0.64 −2.60 | 0.01 |
| Zr3 | 3.32 | −1.96 −0.64 2.60 | 0.01 |
| Zr18 | 3.51 | −3.50 0.24 0.00 | 0.02 |
| Tb87 | 3.55 | −0.04 2.40 2.61 | 0.03 |
| Tb95 | 3.55 | −0.04 2.40 −2.61 | 0.03 |
| Nd58 | 3.57 | 2.46 2.59 0.00 | 0.02 |
| Zr21 | 3.58 | −1.98 2.98 0.00 | 0.02 |
| Nd54 | 3.60 | 2.46 −0.24 2.62 | 0.02 |
| Nd71 | 3.60 | 2.46 −0.24 −2.62 | 0.03 |
| Nd50 | 3.85 | 2.46 −2.96 0.00 | 0.03 |
| Tb84 | 4.08 | −0.05 −3.14 2.60 | 0.01 |
| Tb91 | 4.08 | −0.05 −3.14 −2.60 | 0.01 |

E_defect − E_perfect = −2506.6265 − (−2508.4764) = 1.850 eV.

With the second sampling of k the same atoms gave this.

```
   1 F= -.25070216E+04 E0= -.25067626E+04  d E =-.517946E+00
```

There the difference is −2506.7626 − (−2508.6134) = 1.851 eV, which is the one used, as that mesh is denser. The error bar is √(0.001² + 0.000²), which is rounded to 0.01 eV.

Against the pure elements, E_f = 1.851 − (−29.199) + (−30.975) = 0.08 ± 0.01 eV. It becomes 0.08 − (0.03) + (0.03) = 0.08 eV when fixed by the rival phases.

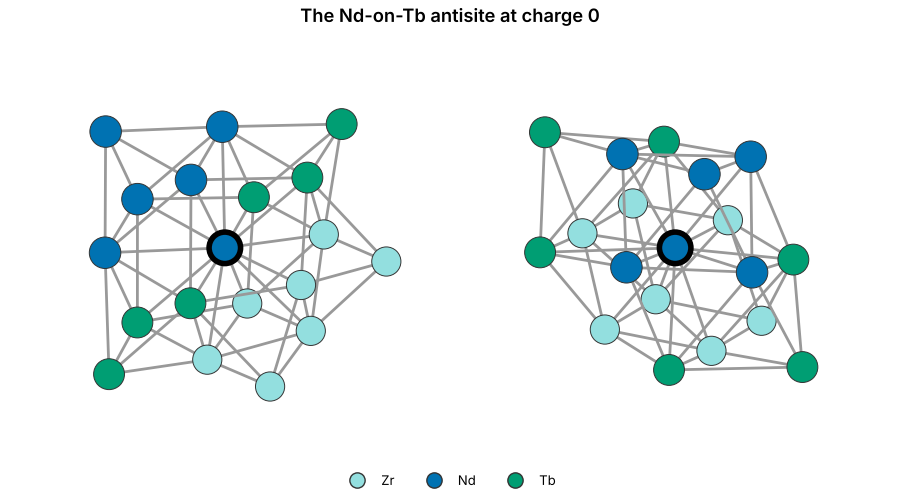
The relaxed atoms within 5.2 Å of the Nd-on-Tb antisite at charge 0, in two views. The defect's own atom has a thick black ring. No atom here has moved over 0.1 Å.

### The Tb vacancy, on site Tb1

#### Charge 0

VASP printed this energy after each step of the relaxation, in eV, and then these last iterations.

```
   1 F= -.24755530E+04 E0= -.24752862E+04  d E =-.533636E+00
   1 F= -.24756141E+04 E0= -.24753476E+04  d E =-.247561E+04
   2 F= -.24756661E+04 E0= -.24754008E+04  d E =-.247567E+04
   3 F= -.24756835E+04 E0= -.24754201E+04  d E =-.247568E+04
   4 F= -.24756916E+04 E0= -.24754281E+04  d E =-.247569E+04
   5 F= -.24756955E+04 E0= -.24754319E+04  d E =-.247570E+04
   1 F= -.24756970E+04 E0= -.24754333E+04  d E =-.527325E+00

       N       E                     dE             d eps       ncg     rms          rms(c)
...
DAV:   8    -0.247569688732E+04   -0.69919E-02   -0.10806E-01  6264   0.406E-01    0.663E-01
DAV:   9    -0.247569849988E+04   -0.16126E-02   -0.39865E-02  7848   0.265E-01    0.505E-01
DAV:  10    -0.247569722511E+04    0.12748E-02   -0.94745E-03  6192   0.144E-01    0.386E-01
DAV:  11    -0.247569719156E+04    0.33553E-04   -0.44611E-03  5400   0.108E-01    0.218E-01
DAV:  12    -0.247569696796E+04    0.22359E-03   -0.21829E-03  4560   0.714E-02    0.127E-01
DAV:  13    -0.247569697817E+04   -0.10201E-04   -0.45701E-04  3224   0.307E-02
   1 F= -.24756970E+04 E0= -.24754333E+04  d E =-.527325E+00

  free  energy   TOTEN  =     -2475.69697817 eV
  energy  without entropy=    -2475.16965361  energy(sigma->0) =    -2475.43331589
```

It started from PET-OMat's structure, slightly shaken. In 7 steps F fell by 0.14 eV, E0 ended at −2475.4333 eV, and the largest force ended at 0.018 eV/Å. The relaxation and the second sampling of k took 127 min of wall time on 16 CPU cores.

Its atoms are Zr 1 to 48, Nd 49 to 80 and Tb 81 to 95. These are the relaxed atoms nearest to the defect, and any others that moved far.

| Atom | From the defect (Å) | Offset x, y, z (Å) | Moved (Å) |
|---|---|---|---|
| Zr9 | 3.04 | −1.72 −2.51 0.00 | 0.19 |
| Zr27 | 3.10 | −1.78 −0.56 −2.47 | 0.19 |
| Zr3 | 3.10 | −1.78 −0.56 2.47 | 0.19 |
| Nd54 | 3.25 | 2.24 −0.22 2.35 | 0.35 |
| Nd70 | 3.26 | 2.24 −0.22 −2.35 | 0.35 |
| Zr18 | 3.46 | −3.45 0.30 0.00 | 0.02 |
| Zr21 | 3.52 | −1.91 2.96 0.00 | 0.06 |
| Tb86 | 3.57 | −0.03 2.43 2.61 | 0.03 |
| Tb94 | 3.57 | −0.03 2.43 −2.62 | 0.03 |
| Nd58 | 3.72 | 2.52 2.74 0.00 | 0.12 |
| Nd50 | 3.81 | 2.36 −2.99 0.00 | 0.17 |
| Tb83 | 4.19 | 0.01 −3.21 2.69 | 0.16 |
| Tb90 | 4.19 | 0.01 −3.21 −2.69 | 0.16 |
| Zr24 | 4.79 | −3.41 2.12 2.60 | 0.03 |

E_defect − E_perfect = −2475.4333 − (−2508.4764) = 33.043 eV.

With the second sampling of k the same atoms gave this.

```
   1 F= -.24758020E+04 E0= -.24755439E+04  d E =-.516159E+00
```

There the difference is −2475.5439 − (−2508.6134) = 33.069 eV, which is the one used, as that mesh is denser. The error bar is √(0.026² + 0.001²), which is rounded to 0.03 eV.

Against the pure elements, E_f = 33.069 + (−30.975) = 2.09 ± 0.03 eV. It becomes 2.09 + (0.03) = 2.13 eV when fixed by the rival phases.

### The Tb-on-Zr antisite, on site Zr2

#### Charge 0

VASP printed this energy after each step of the relaxation, in eV, and then these last iterations.

```
   1 F= -.25169127E+04 E0= -.25166498E+04  d E =-.525712E+00
   1 F= -.25169552E+04 E0= -.25166887E+04  d E =-.251696E+04
   2 F= -.25169739E+04 E0= -.25167126E+04  d E =-.251697E+04
   3 F= -.25169766E+04 E0= -.25167169E+04  d E =-.251698E+04
   4 F= -.25169794E+04 E0= -.25167202E+04  d E =-.251698E+04
   1 F= -.25169809E+04 E0= -.25167223E+04  d E =-.517170E+00

       N       E                     dE             d eps       ncg     rms          rms(c)
...
DAV:  11    -0.251697970328E+04    0.49265E-01   -0.18040E-01  7544   0.506E-01    0.753E-01
DAV:  12    -0.251699052718E+04   -0.10824E-01   -0.58121E-02  6432   0.296E-01    0.709E-01
DAV:  13    -0.251698072350E+04    0.98037E-02   -0.25824E-02  7472   0.159E-01    0.417E-01
DAV:  14    -0.251698088091E+04   -0.15741E-03   -0.12756E-02  5248   0.127E-01    0.287E-01
DAV:  15    -0.251698090355E+04   -0.22642E-04   -0.56992E-03  4784   0.955E-02    0.158E-01
DAV:  16    -0.251698088682E+04    0.16728E-04   -0.18580E-03  4600   0.526E-02
   1 F= -.25169809E+04 E0= -.25167223E+04  d E =-.517170E+00

  free  energy   TOTEN  =     -2516.98088682 eV
  energy  without entropy=    -2516.46371640  energy(sigma->0) =    -2516.72230161
```

It started from PET-OMat's structure, slightly shaken. In 6 steps F fell by 0.07 eV, E0 ended at −2516.7223 eV, and the largest force ended at 0.021 eV/Å. The relaxation and the second sampling of k took 239 min of wall time on 16 CPU cores.

Its atoms are Zr 1 to 47, Nd 48 to 79 and Tb 80 to 96. These are the relaxed atoms nearest to the defect, and any others that moved far.

| Atom | From the defect (Å) | Offset x, y, z (Å) | Moved (Å) |
|---|---|---|---|
| Tb84 (the defect's) | 0.00 | 0.00 0.00 0.00 | 0.21 |
| Zr12 | 3.22 | −1.78 2.68 0.00 | 0.06 |
| Zr6 | 3.24 | −1.75 0.82 −2.60 | 0.03 |
| Zr41 | 3.24 | −1.75 0.82 2.61 | 0.03 |
| Tb87 | 3.25 | 1.75 −2.74 0.00 | 0.19 |
| Zr20 | 3.28 | −0.17 −1.99 −2.60 | 0.05 |
| Zr32 | 3.29 | −0.17 −1.99 2.61 | 0.05 |
| Tb80 | 3.31 | 1.77 0.59 −2.73 | 0.15 |
| Tb93 | 3.31 | 1.77 0.59 2.73 | 0.16 |
| Zr23 | 3.32 | −1.73 −2.84 0.00 | 0.01 |
| Zr19 | 3.36 | −3.36 −0.07 0.00 | 0.01 |
| Tb82 | 3.56 | 1.77 3.09 0.00 | 0.15 |
| Nd61 | 4.20 | 4.19 0.31 0.00 | 0.03 |
| Zr44 | 4.39 | −0.24 3.54 2.60 | 0.04 |

E_defect − E_perfect = −2516.7223 − (−2508.4764) = −8.246 eV.

With the second sampling of k the same atoms gave this.

```
   1 F= -.25171161E+04 E0= -.25168491E+04  d E =-.534031E+00
```

There the difference is −2516.8491 − (−2508.6134) = −8.236 eV, which is the one used, as that mesh is denser. The error bar is √(0.010² + 0.001²), which is rounded to 0.01 eV.

Against the pure elements, E_f = −8.236 + (−22.533) − (−30.975) = 0.21 ± 0.01 eV. It becomes 0.21 + (0.03) − (0.03) = 0.21 eV when fixed by the rival phases.

### The Tb-on-Nd antisite, on site Nd1

#### Charge 0

VASP printed this energy after each step of the relaxation, in eV, and then these last iterations.

```
   1 F= -.25104578E+04 E0= -.25101975E+04  d E =-.520686E+00
   1 F= -.25104746E+04 E0= -.25102134E+04  d E =-.251047E+04
   2 F= -.25104824E+04 E0= -.25102245E+04  d E =-.251048E+04
   1 F= -.25104829E+04 E0= -.25102256E+04  d E =-.514702E+00

       N       E                     dE             d eps       ncg     rms          rms(c)
...
DAV:   8    -0.251047716942E+04    0.35761E-01   -0.16836E-01  6088   0.653E-01    0.684E-01
DAV:   9    -0.251048311204E+04   -0.59426E-02   -0.57737E-02  6088   0.334E-01    0.470E-01
DAV:  10    -0.251048260718E+04    0.50486E-03   -0.22454E-02  7136   0.194E-01    0.245E-01
DAV:  11    -0.251048280406E+04   -0.19688E-03   -0.38360E-03  5304   0.771E-02    0.174E-01
DAV:  12    -0.251048308433E+04   -0.28027E-03   -0.12159E-03  3888   0.500E-02    0.156E-01
DAV:  13    -0.251048293318E+04    0.15116E-03   -0.66905E-04  3424   0.494E-02
   1 F= -.25104829E+04 E0= -.25102256E+04  d E =-.514702E+00

  free  energy   TOTEN  =     -2510.48293318 eV
  energy  without entropy=    -2509.96823119  energy(sigma->0) =    -2510.22558218
```

It started from PET-OMat's structure, slightly shaken. In 4 steps F fell by 0.03 eV, E0 ended at −2510.2256 eV, and the largest force ended at 0.029 eV/Å. The relaxation and the second sampling of k took 237 min of wall time on 16 CPU cores.

Its atoms are Zr 1 to 48, Nd 49 to 79 and Tb 80 to 96. These are the relaxed atoms nearest to the defect, and any others that moved far.

| Atom | From the defect (Å) | Offset x, y, z (Å) | Moved (Å) |
|---|---|---|---|
| Tb84 (the defect's) | 0.00 | 0.00 0.00 0.00 | 0.01 |
| Nd77 | 3.55 | −2.42 −0.02 −2.59 | 0.03 |
| Nd61 | 3.55 | −2.42 −0.01 2.59 | 0.03 |
| Nd70 | 3.60 | 2.51 0.05 −2.58 | 0.03 |
| Nd55 | 3.61 | 2.51 0.05 2.59 | 0.03 |
| Nd57 | 3.63 | −2.43 −2.69 0.00 | 0.02 |
| Nd50 | 3.69 | −2.43 2.78 0.00 | 0.02 |
| Nd51 | 3.72 | 2.53 2.73 0.00 | 0.01 |
| Nd76 | 3.74 | 0.00 −2.70 −2.59 | 0.01 |
| Nd58 | 3.74 | 2.53 −2.75 0.00 | 0.01 |
| Nd60 | 3.74 | 0.00 −2.70 2.59 | 0.01 |
| Nd68 | 3.81 | 0.00 2.79 −2.59 | 0.01 |
| Nd53 | 3.81 | −0.01 2.79 2.60 | 0.01 |
| Tb80 | 4.94 | −4.94 0.18 0.00 | 0.01 |

E_defect − E_perfect = −2510.2256 − (−2508.4764) = −1.749 eV.

With the second sampling of k the same atoms gave this.

```
   1 F= -.25106165E+04 E0= -.25103573E+04  d E =-.518422E+00
```

There the difference is −2510.3573 − (−2508.6134) = −1.744 eV, which is the one used, as that mesh is denser. The error bar is √(0.005² + 0.001²), which is rounded to 0.01 eV.

Against the pure elements, E_f = −1.744 + (−29.199) − (−30.975) = 0.03 ± 0.01 eV. It becomes 0.03 + (0.03) − (0.03) = 0.03 eV when fixed by the rival phases.

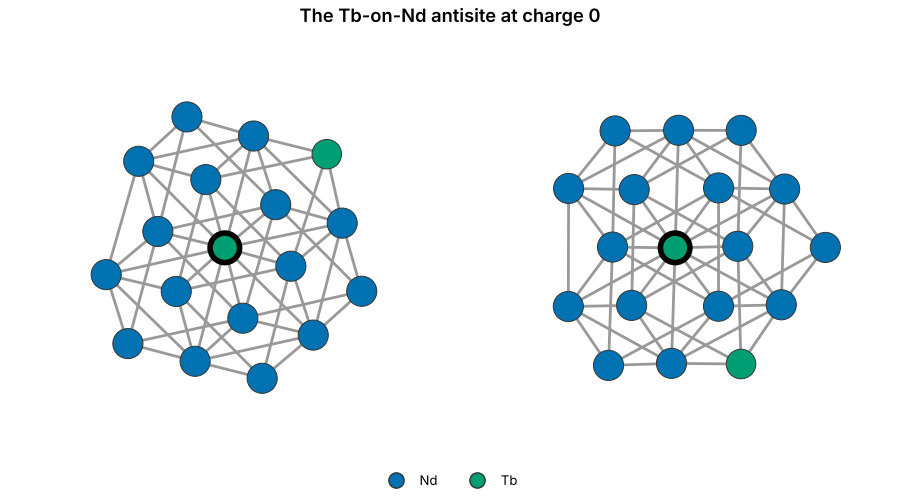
The relaxed atoms within 5.5 Å of the Tb-on-Nd antisite at charge 0, in two views. The defect's own atom has a thick black ring. No atom here has moved over 0.1 Å.

## All the formation energies

| Defect | fixed by the rival phases (eV) | Error bar (eV) |
|---|---|---|
| Zr vacancy | 1.94 | 0.02 |
| Zr-on-Nd antisite | 0.64 | 0.01 |
| Zr-on-Tb antisite | 0.31 | 0.01 |
| Nd vacancy | 1.67 | 0.02 |
| Nd-on-Zr antisite | 0.41 | 0.02 |
| Nd-on-Tb antisite | 0.08 | 0.01 |
| Tb vacancy | 2.13 | 0.03 |
| Tb-on-Zr antisite | 0.21 | 0.01 |
| Tb-on-Nd antisite | 0.03 | 0.01 |

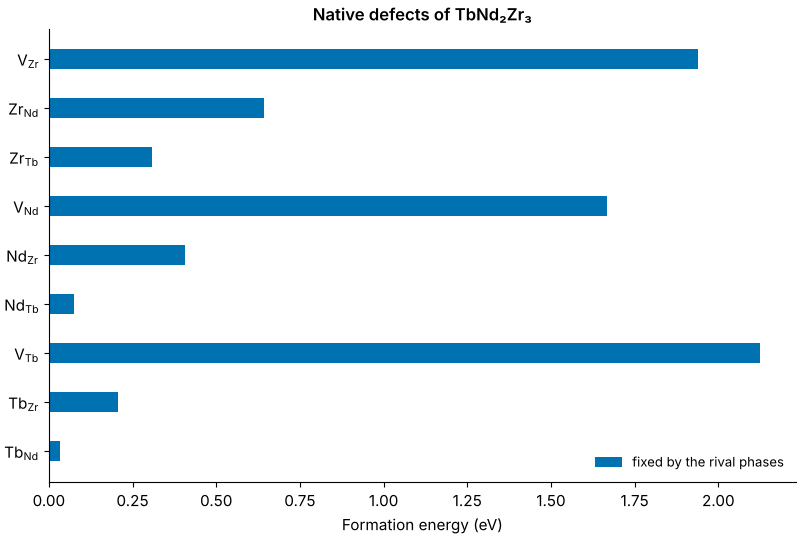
Each defect's formation energy at the chemical potentials that the neighbouring phases fix. V is a vacancy. A pair of elements is an atom of the first on a site of the second.

## Disorder that keeps the composition

A set of defects that keeps the composition has an energy that depends on no chemical potential. Its members are far apart. In its error bar their changes with k add with their signs.

| Set | Defects | Their E_f against the pure elements (eV) | Sum (eV) | For each defect (eV) |
|---|---|---|---|---|
| Nd–Tb exchange | Nd-on-Tb antisite, Tb-on-Nd antisite | (0.08) + (0.03) | 0.11 ± 0.01 | 0.05 |
| Zr–Tb exchange | Zr-on-Tb antisite, Tb-on-Zr antisite | (0.31) + (0.21) | 0.51 ± 0.02 | 0.26 |
| Zr–Nd exchange | Zr-on-Nd antisite, Nd-on-Zr antisite | (0.64) + (0.41) | 1.05 ± 0.03 | 0.52 |
| Schottky set | 2 × Nd vacancy, Tb vacancy, 3 × Zr vacancy | 2 × (1.64) + (2.09) + 3 × (1.91), with 6 atoms returned to the crystal at 0.030 each | 11.28 ± 0.05 | 1.88 |

## Limits

The supercell has 96 atoms, and no larger one was tried. Each kind was calculated on one site, from one start. Clusters and impurities are left out, so the cheapest defect is only that among defects of single atoms. The error bars cover the k-points, and the unfinished relaxation, and leave out the cell's size, the functional and any lower minimum that no start found. With 4f in the core, Nd and Tb can't change that shell's filling, so there are no 4f levels, and that shell's own moment is left out.
